# The orderings of Cd5Bi6PbO18F6 on framework F3

The nominal charges in Cd5Bi6PbO18F6 are Cd +2, Bi +5, Pb +2, O -2 and F -1. This lists ways in which its elements can be arranged on one framework, each relaxed, atoms and cell together. These energies come from a learned interatomic potential, not from DFT, and are for static structures at zero pressure.

Framework F3 was taken from state S172. In its cell of 36 atoms, O and F share sites and Pb and Bi share sites, which gives 942172 arrangements. With the shared sites taken as alike it has space group P1, and 1 symmetry operations map the cell on itself. 859 distinct ones were relaxed. A lattice cluster expansion proposed most of them, by importance sampling, but every energy is the potential's own. In 243 the atoms left the framework as they relaxed.

The mean cell, in Å and degrees: a 5.572, b 7.851, c 13.057, α 88.9, β 80.8, γ 82.7
Its other atoms, in fractional coordinates:
Cd 0.476 0.269 0.794
Cd 0.541 0.138 0.528
Cd 0.083 0.230 0.379
Cd 0.248 0.252 0.078
Cd 0.630 0.017 0.238
The shared sites:
1 0.823 0.027 0.966
2 0.895 0.475 0.927
3 0.456 0.745 0.817
4 0.019 0.430 0.615
5 0.015 0.819 0.406
6 0.012 0.983 0.660
7 0.211 0.795 0.126
8 0.331 0.251 0.238
9 0.879 0.769 0.249
10 0.032 0.496 0.057
11 0.636 0.697 0.953
12 0.284 0.355 0.477
13 0.211 0.523 0.823
14 0.129 0.826 0.943
15 0.752 0.884 0.586
16 0.629 0.300 0.975
17 0.789 0.062 0.379
18 0.282 0.903 0.283
19 0.668 0.007 0.822
20 0.733 0.490 0.794
21 0.554 0.506 0.256
22 0.195 0.994 0.496
23 0.497 0.666 0.477
24 0.975 0.043 0.112
25 0.739 0.407 0.253
26 0.257 0.216 0.673
27 0.497 0.997 0.078
28 0.114 0.209 0.910
29 0.792 0.216 0.644
30 0.803 0.433 0.478
31 0.421 0.627 0.589

Each line gives the elements on the shared sites in that order, the space group before relaxing if it isn't P1, the number of arrangements that symmetry makes the same as this one, the relaxed volume in Å³/atom, and the energy in meV per atom above the lowest state of Cd5Bi6PbO18F6 that the search found. These are the 100 lowest of the 859, in no order.

Bi Pb Bi Bi Bi Bi Bi F F O O F O O F F O O O O O O O O O O O O O F O, ×1, 14.98, +26.4
Pb Bi Bi Bi Bi Bi Bi F F O O F O O F O O F O O O O O O O O O O O F O, ×1, 15.01, +17.5
Pb Bi Bi Bi Bi Bi Bi F F O F F O O F O O O O O O O O O O O O O O F O, ×1, 15.11, +33.9
Bi Pb Bi Bi Bi Bi Bi F O O O F O O F F O F O O O O O O O O O O O F O, ×1, 14.93, +35.2
Pb Bi Bi Bi Bi Bi Bi F F O O F O O F O O O O F O O O O O O O O O F O, ×1, 15.28, +27.9
Bi Pb Bi Bi Bi Bi Bi F F O O F O O O O O F O O O O O O O O O F O F O, ×1, 15.07, +23.2
Bi Pb Bi Bi Bi Bi Bi F F O O F O O O O O O O O O F O O O F O O O F O, ×1, 15.05, +34.3
Bi Pb Bi Bi Bi Bi Bi F F O O F O O F O O O O O O O O O O O O F O F O, ×1, 15.01, +21.8
Bi Pb Bi Bi Bi Bi Bi F F O O F O O F O F O O O O O O O O O O O O F O, ×1, 15.04, +35.5
Bi Pb Bi Bi Bi Bi Bi F F F O F O O F O O O O O O O O O O O O F O O O, ×1, 15.13, +37.9
Pb Bi Bi Bi Bi Bi Bi F F O O F O O O O O F O F O O O O O O O O O F O, ×1, 15.19, +32.4
Pb Bi Bi Bi Bi Bi Bi F F O O F F O O O O O O O O F O O O O O O O F O, ×1, 15.20, +34.1
Pb Bi Bi Bi Bi Bi Bi F F O O F O O F O O O O O O O O O O O O F O F O, ×1, 15.10, +22.7
Pb Bi Bi Bi Bi Bi Bi F F O O F O O O F O F O O O O O O O O O O O F O, ×1, 14.98, +26.1
Bi Bi Bi Pb Bi Bi Bi F F O O F O O F O O O O O O O O O O O O F O F O, ×1, 15.05, +34.9
Bi Pb Bi Bi Bi Bi Bi F F O O F O O O O O F O F O O O O O O O O O F O, ×1, 15.04, +32.5
Bi Pb Bi Bi Bi Bi Bi F F O F F O O F O O O O O O O O O O O O O O F O, ×1, 14.95, +31.6
Pb Bi Bi Bi Bi Bi Bi F F O O F O O F F O O O O O O O O O O O O O F O, ×1, 15.04, +22.1
Bi Pb Bi Bi Bi Bi Bi F F F O O O O F O O O O O O F O O O O O O O F O, ×1, 15.45, +28.1
Bi Pb Bi Bi Bi Bi Bi F F O O F O O F O O F O O O O O O O O O O O F O, ×1, 14.94, +15.9
Pb Bi Bi Bi Bi Bi Bi F O O O F O O F F O F O O O O O O O O O O O F O, ×1, 14.91, +37.7
Bi Pb Bi Bi Bi Bi Bi F F O O F O O F O O O O F O O O O O O O O O F O, ×1, 15.04, +31.6
Pb Bi Bi Bi Bi Bi Bi F F F O O F O F O O O O O O O O O O O O O O F O, ×1, 15.27, +37.4
Bi Pb Bi Bi Bi Bi Bi F F F O F O O F O O F O O O O O O O O O O O O O, ×1, 15.27, +33.8
Pb Bi Bi Bi Bi Bi Bi F F O O F O O O O O F O O O O O O O O O F O F O, ×1, 15.06, +25.8
Pb Bi Bi Bi Bi Bi Bi F F O O F O O O O O O O O O F O O O F O O O F O, ×1, 15.12, +32.9
Bi Pb Bi Bi Bi Bi Bi F F O O F O O F O O O O O O F O O O O O O O F O, ×1, 15.09, +20.1
Pb Bi Bi Bi Bi Bi Bi F F O O F O O F O O O F O O O O O O O O O O F O, ×1, 15.31, +22.0
Bi Pb Bi Bi Bi Bi Bi F F F O O O O F O O F O O O O O O O O O O O F O, ×1, 15.41, +29.9
Bi Pb Bi Bi Bi Bi Bi F F O O F O F F O O O O O O O O O O O O O O F O, ×1, 15.09, +31.8
Bi Pb Bi Bi Bi Bi Bi F F F O O O O F O O O O F O O O O O O O O O F O, ×1, 15.35, +33.4
Pb Bi Bi Bi Bi Bi Bi F F O O F F O F O O O O O O O O O O O O O O F O, ×1, 15.20, +20.3
Pb Bi Bi Bi Bi Bi Bi F F O O F O O O O O O O O O F O O O O O F O F O, ×1, 15.16, +35.8
Pb Bi Bi Bi Bi Bi Bi F F O O F O O O O O F O O O O O O O F O O O F O, ×1, 14.95, +28.2
Bi Pb Bi Bi Bi Bi Bi F F F O F O O F O O O O O O F O O O O O O O O O, ×1, 15.30, +36.1
Pb Bi Bi Bi Bi Bi Bi F O O O F O O F O O O O O O F O O O O O F O F O, ×1, 15.25, +34.8
Pb Bi Bi Bi Bi Bi Bi F F O O F O O F O O O O O O O O F O O O O O F O, ×1, 14.90, +28.5
Pb Bi Bi Bi Bi Bi Bi F F O O F O O O F O O O O O F O O O O O O O F O, ×1, 15.04, +35.1
Pb Bi Bi Bi Bi Bi Bi F F O O F O O O O O F F O O O O O O O O O O F O, ×1, 15.32, +27.0
Bi Pb Bi Bi Bi Bi Bi F F O O F O O F O O O O O O O O F O O O O O F O, ×1, 15.14, +25.4
Bi Bi Bi Bi Bi Pb Bi F F F O F O O F O O O O O O O O O O O O O O F O, ×1, 15.20, +35.2
Bi Pb Bi Bi Bi Bi Bi F F O O F F O O O O F O O O O O O O O O O O F O, ×1, 15.03, +24.6
Bi Pb Bi Bi Bi Bi Bi F O O O F O O F O O F O O O O O F O O O O O F O, ×1, 15.11, +33.9
Bi Pb Bi Bi Bi Bi Bi F F F O O O O F O O O O O O O O O O O O F O F O, ×1, 15.13, +36.5
Pb Bi Bi Bi Bi Bi Bi F F O O F O O O O O F O O O F O O O O O O O F O, ×1, 15.00, +20.7
Bi Pb Bi Bi Bi Bi Bi F F O O F O O F O O O F O O O O O O O O O O F O, ×1, 15.11, +29.1
Pb Bi Bi Bi Bi Bi Bi F F F O O O O F O O F O O O O O O O O O O O F O, ×1, 15.37, +31.8
Pb Bi Bi Bi Bi Bi Bi F F O O F O F F O O O O O O O O O O O O O O F O, ×1, 15.08, +24.0
Pb Bi Bi Bi Bi Bi Bi F F O O F O O F O O O O O O F O O O O O O O F O, ×1, 15.21, +18.3
Pb Bi Bi Bi Bi Bi Bi F O O O F O O F O O F O O O F O O O O O O O F O, ×1, 15.07, +28.2
Bi Pb Bi Bi Bi Bi Bi F F O O F F O F O O O O O O O O O O O O O O F O, ×1, 15.02, +23.7
Bi Bi Bi Pb Bi Bi Bi F F O O F O O F O O O O O O F O O O O O O O F O, ×1, 15.17, +29.8
Pb Bi Bi Bi Bi Bi Bi F F F O F O O F O O O O O O F O O O O O O O O O, ×1, 15.34, +37.8
Bi Bi Bi Pb Bi Bi Bi F F F O F O O F O O O O O O O O O O O O O O F O, ×1, 15.21, +32.7
Bi Pb Bi Bi Bi Bi Bi F O F O F O O F O O O O O O O O O F O O O O F O, ×1, 15.24, +22.2
Bi Pb Bi Bi Bi Bi Bi F F F O F O O O O O O O O O O O O O O O F O F O, ×1, 15.05, +37.1
Pb Bi Bi Bi Bi Bi Bi F F F O F O O F O O O O O O O O O O O O O O F O, ×1, 15.16, +17.3
Pb Bi Bi Bi Bi Bi Bi F F O O O O O F O O O O F O F O O O O O O O F O, ×1, 15.38, +35.3
Pb Bi Bi Bi Bi Bi Bi F O F O F O O F O O F O O O O O O O O O O O F O, ×1, 15.10, +36.9
Bi Pb Bi Bi Bi Bi Bi O F O O F O O F O O F O O O O O O O O F O O F O, ×1, 15.24, +34.0
Pb Bi Bi Bi Bi Bi Bi F F F O F O O O O O F O O O O O O O O O O O F O, ×1, 15.16, +22.9
Bi Pb Bi Bi Bi Bi Bi F F O O F O O F O O O O O O O O O O O F O O F O, ×1, 15.15, +25.1
Bi Bi Bi Bi Bi Pb Bi F F O O F O O F O O O O O O F O O O O O O O F O, ×1, 15.15, +26.9
Bi Pb Bi Bi Bi Bi Bi F O F O F O O F O O O O O O O O O O O O F O F O, ×1, 15.01, +37.6
Bi Pb Bi Bi Bi Bi Bi O F F O F O O F O O O O O O O O O F O O O O F O, ×1, 15.20, +14.6, left the framework
Pb Bi Bi Bi Bi Bi Bi F F O O F O O F O O F O O O O O O O O O F O O O, ×1, 15.04, +37.3
Pb Bi Bi Bi Bi Bi Bi F F O O F O O F O O O O O O O O O O O F O O F O, ×1, 15.10, +23.8
Bi Pb Bi Bi Bi Bi Bi F F F O F O O O O O F O O O O O O O O O O O F O, ×1, 15.15, +20.2
Bi Pb Bi Bi Bi Bi Bi O F F O F O O F O O F O O O O O O O O O O O F O, ×1, 15.32, +32.0
Bi Pb Bi Bi Bi Bi Bi F F F O F O O O O O O O F O O O O O O O O O F O, ×1, 15.25, +37.1
Pb Bi Bi Bi Bi Bi Bi F O O O F O O F O O F O O O O O O O O F O O F O, ×1, 14.98, +33.5
Pb Bi Bi Bi Bi Bi Bi F F O O O F O F O O F O O O O O O O O O O O F O, ×1, 15.21, +32.5
Bi Pb Bi Bi Bi Bi Bi F F F O F O O F O O O O O O O O O O O O O O F O, ×1, 15.15, +14.4
Pb Bi Bi Bi Bi Bi Bi F F O O O O O F O O F F O O O O O O O O O O F O, ×1, 15.44, +35.9
Bi Pb Bi Bi Bi Bi Bi F O F O F O O F O O F O O O O O O O O O O O F O, ×1, 15.07, +32.6
Bi Bi Bi Bi Bi Bi Pb F F O O F O O O O O F O O O F O O O O O O O F O, ×1, 15.18, +36.1
Pb Bi Bi Bi Bi Bi Bi F F O O F O O F O O F F O O O O O O O O O O O O, ×1, 15.40, +37.1
Pb Bi Bi Bi Bi Bi Bi F F F O F O O O O O O O O O O O O O F O O O F O, ×1, 15.17, +33.3
Bi Pb Bi Bi Bi Bi Bi F O F O F O O F O O O O O O F O O O O O O O F O, ×1, 15.26, +23.8
Bi Pb Bi Bi Bi Bi Bi F O F O F O F F O O O O O O O O O O O O O O F O, ×1, 15.24, +37.8
Pb Bi Bi Bi Bi Bi Bi F F F O F O O O O O O F O O O O O O O O O O F O, ×1, 15.44, +35.9
Bi Pb Bi Bi Bi Bi Bi F F F O F O F O O O O O O O O O O O O O O O F O, ×1, 15.19, +36.9
Bi Pb Bi Bi Bi Bi Bi F F F O F O O O O O O O O O F O O O O O O O F O, ×1, 15.06, +27.5
Pb Bi Bi Bi Bi Bi Bi F F O O F O O F O O O O O O F O O O O O F O O O, ×1, 15.25, +37.3
Bi Pb Bi Bi Bi Bi Bi O F F O F O O F O O O O O O F O O O O O O O F O, ×1, 15.44, +35.2
Pb Bi Bi Bi Bi Bi Bi F F F O F F O O O O O O O O O O O O O O O O F O, ×1, 15.23, +37.3
Pb Bi Bi Bi Bi Bi Bi F F O O O O O F O O O O O O F O O O F O O O F O, ×1, 15.51, +37.3
Pb Bi Bi Bi Bi Bi Bi F F F O F O O O O O O O O O F O O O O O O O F O, ×1, 15.18, +28.6
Bi Pb Bi Bi Bi Bi Bi F F F O F O O O O O O F O O O O O O O O O O F O, ×1, 15.36, +37.7
Pb Bi Bi Bi Bi Bi Bi F F F O F O F O O O O O O O O O O O O O O O F O, ×1, 14.97, +34.0
Bi Bi Pb Bi Bi Bi Bi F F F O F O O F O O O O O O O O O O O O O O F O, ×1, 15.34, +30.3
Bi Pb Bi Bi Bi Bi Bi F O O O F O O F O O O O O O F O O O O F O O F O, ×1, 15.25, +31.6
Bi Bi Bi Bi Bi Pb Bi F F O O F O O F O O F O O O O O O O O O O O F O, ×1, 15.10, +29.0
Bi Pb Bi Bi Bi Bi Bi F F F O F F O O O O O O O O O O O O O O O O F O, ×1, 15.12, +36.2
Bi Pb Bi Bi Bi Bi Bi F F O O O O O F O O F O O O O O O O O O F O F O, ×1, 15.16, +33.1
Bi Pb Bi Bi Bi Bi Bi F O F O F F O F O O O O O O O O O O O O O O F O, ×1, 15.17, +37.9
Bi Pb Bi Bi Bi Bi Bi F F F O F O O O O O O O O O O O O O F O O O F O, ×1, 15.09, +30.4
Bi Pb Bi Bi Bi Bi Bi F F O O O O O F F O F O O O O O O O O O O O F O, ×1, 15.19, +37.0
Pb Bi Bi Bi Bi Bi Bi F O F O F O O F O O O O O O F O O O O O O O F O, ×1, 15.32, +28.0
Pb Bi Bi Bi Bi Bi Bi F F O O O O O F O O F O F O O O O O O O O O F O, ×1, 15.23, +37.4

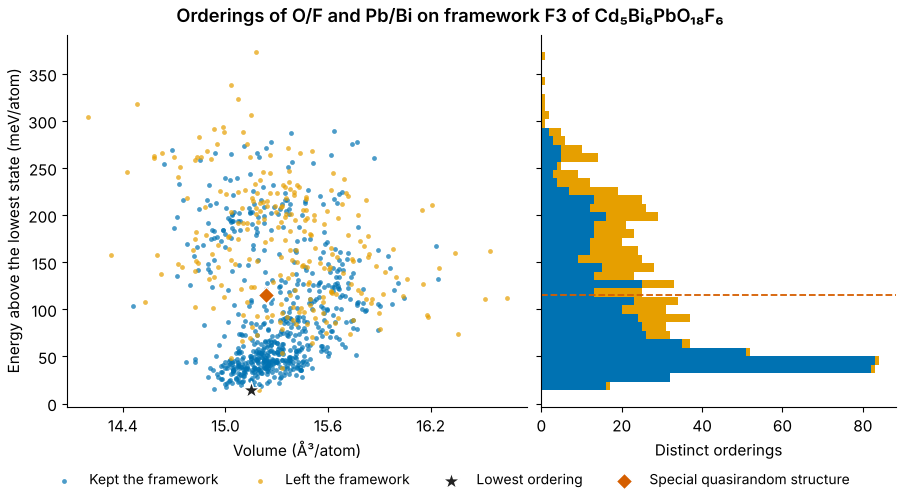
A sample of 859 orderings of O/F and Pb/Bi in the 36-atom cell of framework F3, weighted towards low energies, lies from +14.4 to +373.7 meV/atom once relaxed. The special quasirandom structure lies at +115.4. In 243 the atoms left the framework.
